# The vibrations of K2Tl2Ag2Sn9Au3Cl27

The nominal charges in K2Tl2Ag2Sn9Au3Cl27 are K +1, Tl +1, Ag +1, Sn +2, Au +1 and Cl -1. These are the harmonic vibrations of its low states, in a learned interatomic potential.

## S1, at 0.0 meV/atom

Harmonic phonons, in a supercell of 45 atoms: the mean frequency is 3.94 THz and the highest 11.03 THz.
This small supercell only interpolates most wave vectors, so imaginary modes in it are weak evidence of instability. They came out at q = (0.5, 0.5, 0.5), 1.27i THz (its cell is too large to follow); q = (0.5, 0.5, 0), 1.25i THz (its cell is too large to follow); q = (0, 0.5, 0.5), 1.14i THz (its cell is too large to follow); q = (0.5, 0, 0.5), 0.95i THz (its cell is too large to follow).
On the mesh, 2.4% of the modes came out below 0.3i THz. Imaginary modes count as real in what follows.
The zero-point energy is 24.6 meV/atom. The vibrational free energy is -57.0 meV/atom at 300 K and -432.0 at 900 K, with entropies of 5.36 and 8.59 k per atom.

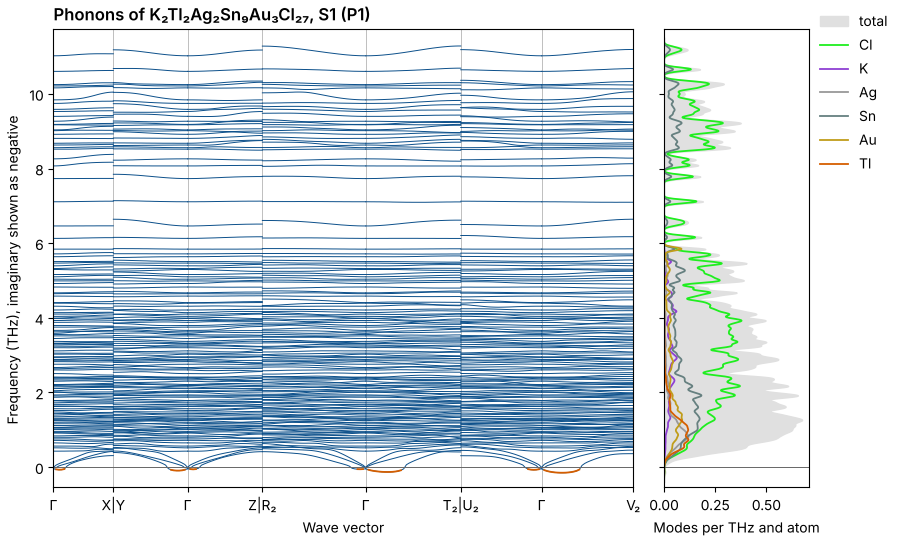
The phonon dispersion of S1, the lowest state, and its density of states by element, from finite displacements in a supercell of 360 atoms in the learned potential, with no splitting of longitudinal and transverse optical modes at Γ. A branch dips to 0.15i THz, but only where it is interpolated: at the wave vectors that the supercell holds, none is imaginary. The search's smaller supercell had given 1.27i THz at q = (0.5, 0.5, 0.5), which this one doesn't bear out. The top tenth of the frequency range, which ends near 11.3 THz, is 75% Cl and 25% Sn by kinetic energy, and the lowest 15% of the modes are 28% Cl, 23% Sn, 20% Tl and 16% Ag.

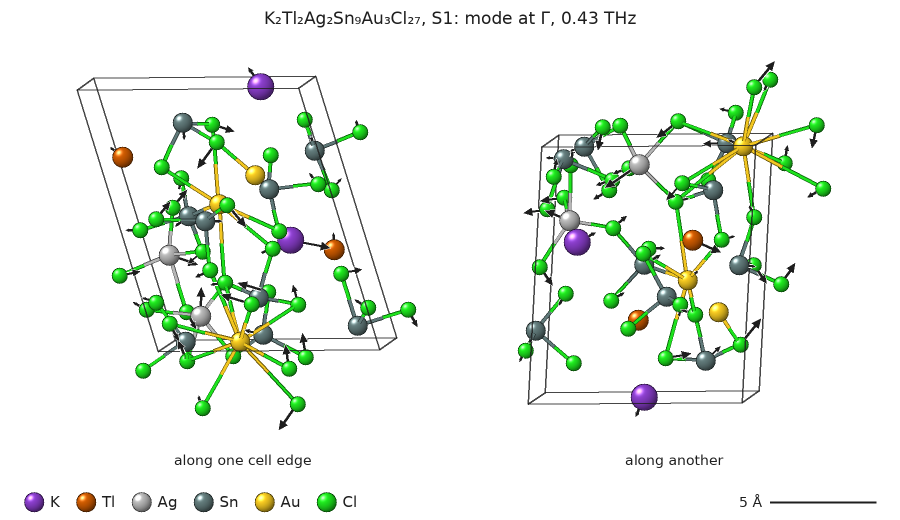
The lowest optical mode at Γ, in S1: 0.43 THz (14 cm⁻¹). By kinetic energy it is 33% Cl, 28% Ag, 16% Tl and 15% Sn. The arrows give the atoms' displacements, much enlarged and seen along two edges of the cell. Those under 15% of the largest are left out.

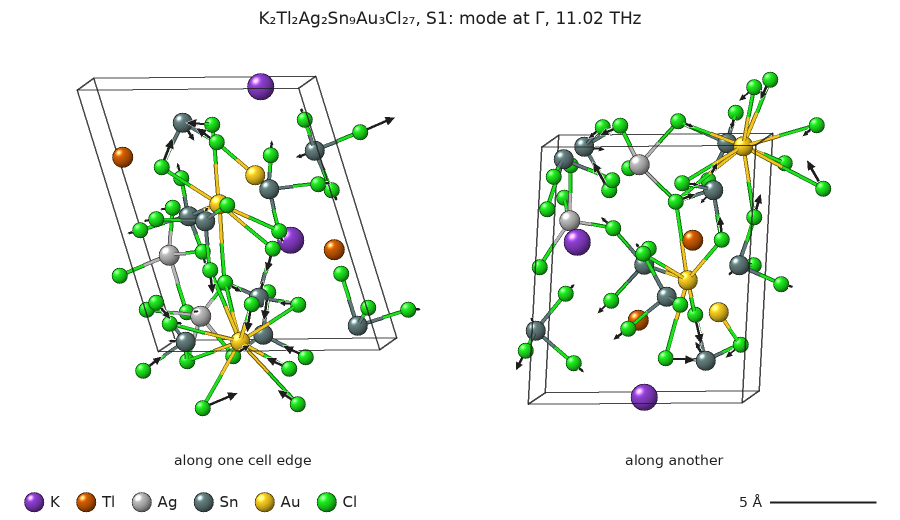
The highest mode at Γ, in S1: 11.02 THz (368 cm⁻¹). By kinetic energy it is 74% Cl and 25% Sn. The arrows give the atoms' displacements, much enlarged and seen along two edges of the cell. Those under 15% of the largest are left out.

## S2, at +0.1 meV/atom

Harmonic phonons, in a supercell of 45 atoms: the mean frequency is 3.94 THz and the highest 10.72 THz.
This small supercell only interpolates most wave vectors, so imaginary modes in it are weak evidence of instability. They came out at q = (0.5, 0.5, 0.5), 1.01i THz (its cell is too large to follow); q = (0.5, 0.5, 0), 0.96i THz (its cell is too large to follow); q = (0, 0.5, 0.5), 0.91i THz (its cell is too large to follow); q = (0.5, 0, 0.5), 0.89i THz (its cell is too large to follow).
On the mesh, 2.0% of the modes came out below 0.3i THz. Imaginary modes count as real in what follows.
The zero-point energy is 24.6 meV/atom. The vibrational free energy is -57.3 meV/atom at 300 K and -432.9 at 900 K, with entropies of 5.37 and 8.60 k per atom.

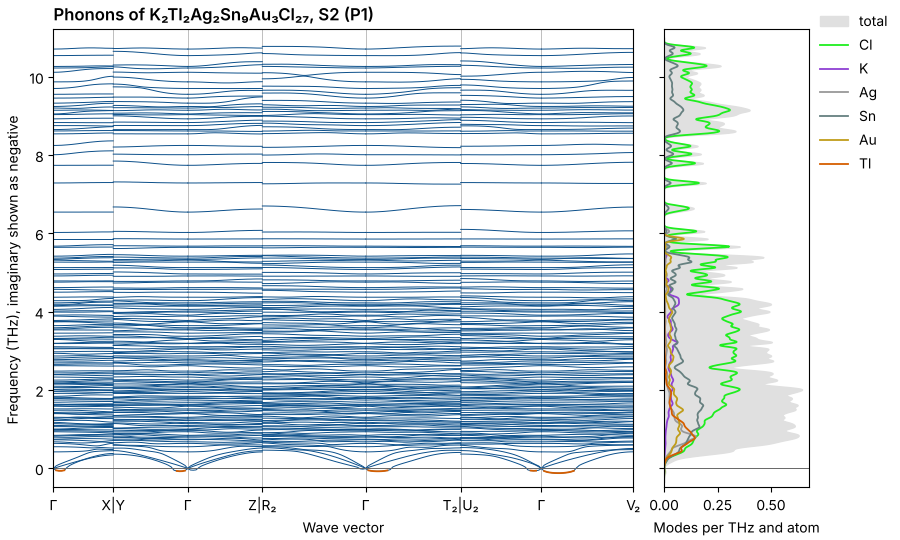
The phonon dispersion of S2, at +0.1 meV/atom, and its density of states by element, from finite displacements in a supercell of 360 atoms in the learned potential, with no splitting of longitudinal and transverse optical modes at Γ. A branch dips to 0.12i THz, but only where it is interpolated: at the wave vectors that the supercell holds, none is imaginary. The search's smaller supercell had given 1.01i THz at q = (0.5, 0.5, 0.5), which this one doesn't bear out. The top tenth of the frequency range, which ends near 10.8 THz, is 76% Cl and 24% Sn by kinetic energy, and the lowest 15% of the modes are 28% Cl, 23% Sn, 21% Tl and 16% Ag.

## S3, at +0.3 meV/atom

Harmonic phonons, in a supercell of 45 atoms: the mean frequency is 3.92 THz and the highest 10.92 THz.
This small supercell only interpolates most wave vectors, so imaginary modes in it are weak evidence of instability. They came out at q = (0.5, 0.5, 0.5), 1.10i THz (its cell is too large to follow); q = (0.5, 0.5, 0), 1.06i THz (its cell is too large to follow); q = (0, 0.5, 0.5), 0.99i THz (its cell is too large to follow); q = (0.5, 0, 0.5), 0.89i THz (its cell is too large to follow).
On the mesh, 3.0% of the modes came out below 0.3i THz. Imaginary modes count as real in what follows.
The zero-point energy is 24.6 meV/atom. The vibrational free energy is -57.3 meV/atom at 300 K and -432.6 at 900 K, with entropies of 5.36 and 8.59 k per atom.

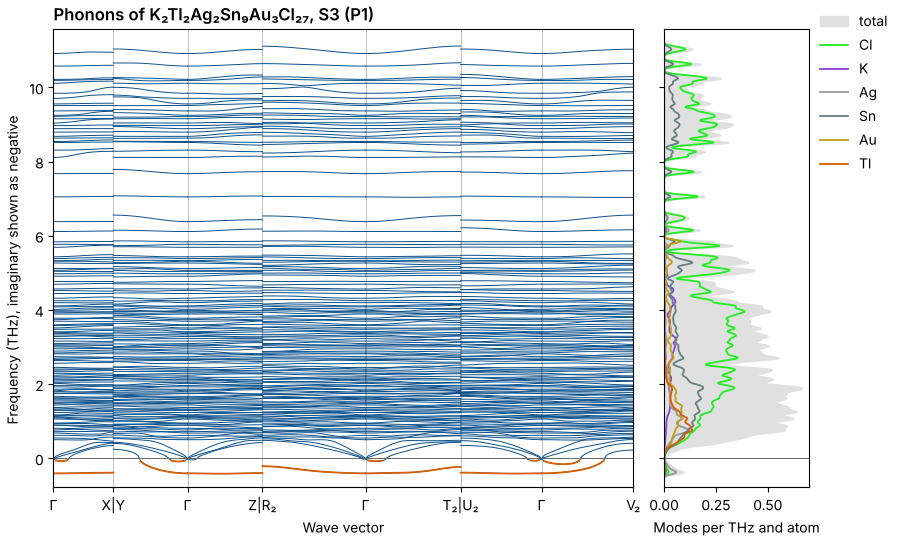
The phonon dispersion of S3, at +0.3 meV/atom, and its density of states by element, from finite displacements in a supercell of 360 atoms in the learned potential, with no splitting of longitudinal and transverse optical modes at Γ. Branches fall to 0.41i THz, but the energy rises when the atoms are moved along the softest, so that may be a roughness of the potential, and is no sound sign of an instability. The top tenth of the frequency range, which ends near 11.1 THz, is 75% Cl and 25% Sn by kinetic energy.
